# The search for the structures of SrCuHg3Au2I12

The nominal charges in SrCuHg3Au2I12 are Sr +2, Cu +2, Hg +2, Au +1 and I -1. A search relaxed 35268 starts, in cells of up to 57 atoms, and found 3890 distinct states, numbered from the lowest. These energies come from a learned interatomic potential, not from DFT, and are for static structures at zero pressure. They are in meV per atom above the lowest state. A structure is given by its space group, its conventional cell in Å and degrees, and one atom of each site, with its Wyckoff position and fractional coordinates. Wave vectors and meshes refer to the primitive cell that was calculated, which isn't always the one printed. An atom's neighbours are those within 1.2 times the distance of its nearest, with each distance scaled by the two atoms' covalent radii, and any within the sum of those radii.

## The course of the search

Of the states, 64 lie within 5 meV/atom of the lowest, 223 within 10, 1862 within 25, 2849 within 50 and 3789 within 100. After the first search, 3 more lineages each began from starts of their own, and then all were merged. Before the merger the first search ended at 0.0 meV/atom, and the others at +12.5, +9.2 and +16.9. No start reached the lowest state directly: it came from changing or reordering another, so a lower state may well exist. Within 50 meV/atom of it, starts reached 2846 states, 2111 of them only once and 251 twice. By the Chao1 estimate about 8838 more in that range were missed.

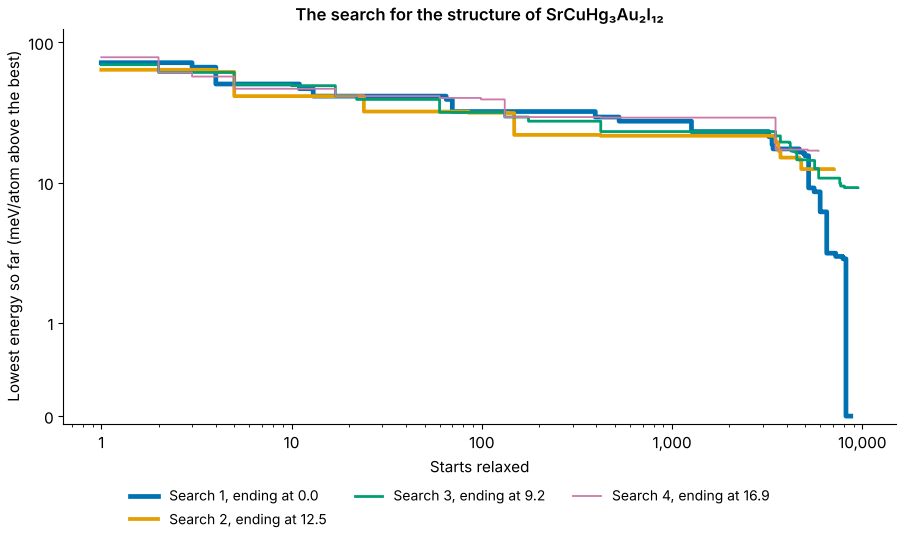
The lowest energy against the number of starts in 4 independent searches, which ended at 0.0, 12.5, 9.2 and 16.9 meV/atom above the lowest state. They were then merged, and 3,960 more starts, not shown, found nothing lower. The energy axis is linear up to 1 meV/atom and logarithmic above.

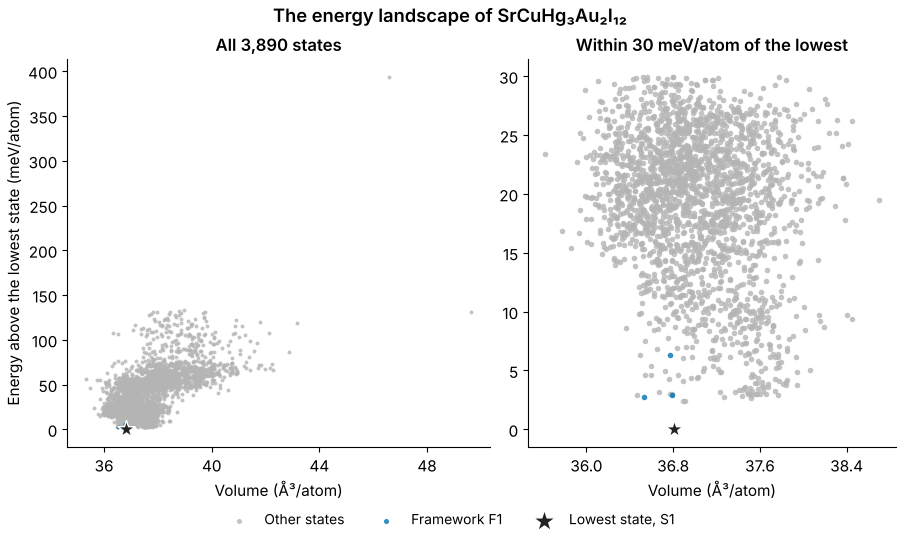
The energy and volume of the 3,890 states that the search relaxed fully, of which 2,249 lie within 30 meV/atom of the lowest. The lowest, S1, has space group P1 and 36.81 Å³/atom. Only the lower starts were followed to the end, so high states are under-counted. A framework's colour marks any state that loosely matches its geometry, in a cell of any size.

## The low-lying structures

S1, with 38 atoms in the cell that was calculated:
P1; a 4.338, b 15.366, c 21.175, α 82.3, β 89.6, γ 89.9
Sr 0.531 0.171 0.137
Sr 0.998 0.480 0.687
Cu 0.034 0.013 0.210
Cu 0.497 0.460 0.818
Hg 0.027 0.112 0.641
Hg 0.528 0.910 0.377
Hg 0.990 0.916 0.806
Hg 0.039 0.312 0.458
Hg 0.016 0.282 0.944
Hg 0.490 0.707 0.541
Au 0.758 0.756 0.982
Au 0.797 0.455 0.306
Au 0.823 0.643 0.150
Au 0.300 0.554 0.228
I 0.524 0.047 0.578
I 0.026 0.991 0.428
I 0.030 0.040 0.086
I 0.775 0.922 0.930
I 0.087 0.707 0.888
I 0.036 0.321 0.072
I 0.495 0.609 0.745
I 0.541 0.405 0.207
I 0.990 0.784 0.596
I 0.536 0.230 0.407
I 0.478 0.865 0.737
I 0.028 0.164 0.253
I 0.499 0.523 0.567
I 0.042 0.491 0.409
I 0.742 0.593 0.039
I 0.994 0.454 0.890
I 0.516 0.172 0.929
I 0.430 0.807 0.075
I 0.005 0.106 0.770
I 0.534 0.921 0.244
I 0.999 0.297 0.590
I 0.518 0.727 0.409
I 0.497 0.334 0.749
I 0.030 0.698 0.252
Sr has 6 or 7 I at 3.24–3.68 Å; Cu has 4 I at 2.59–2.64 Å; Hg has 4 I at 2.73–2.92 Å; Au has 2 or 4 I at 2.57–2.64 Å.
Volume 36.81 Å³/atom. Energy 0.0 meV/atom.
By those neighbours, the Sr polyhedra share faces with one another and form chains; the Cu polyhedra share corners with one another and form chains; the Hg polyhedra share corners with one another and form chains; the Au polyhedra share corners with one another and form isolated groups. All the bonds between cations and anions together form sheets.

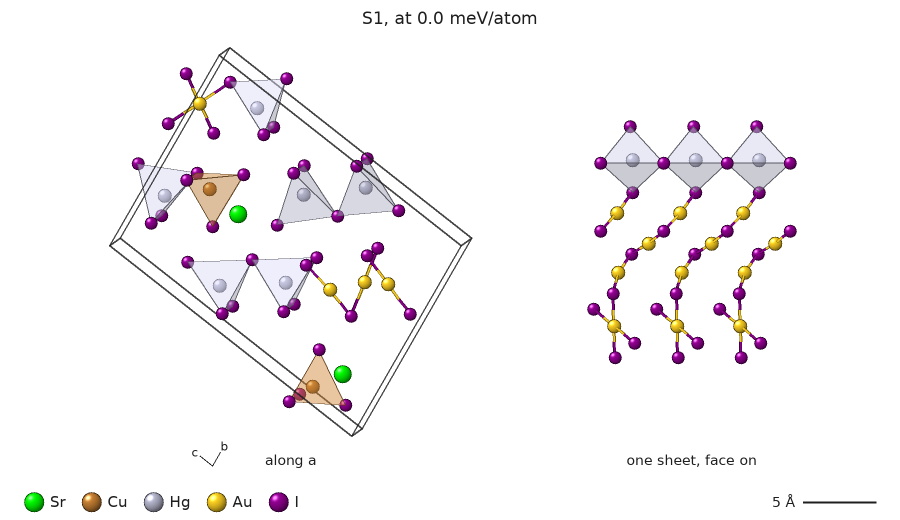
S1, at 0.0 meV/atom, seen along a (left) and as one sheet, face on (right), with its conventional cell outlined. Polyhedra are drawn round Cu and Hg, and the bonds of Sr are left out.

S2, with 38 atoms in the cell that was calculated:
P1; a 4.337, b 15.446, c 21.113, α 97.4, β 91.5, γ 91.1
Sr 0.425 0.828 0.137
Sr 0.936 0.525 0.685
Cu 0.935 0.993 0.207
Cu 0.452 0.544 0.817
Hg 0.983 0.893 0.637
Hg 0.453 0.100 0.372
Hg 0.908 0.090 0.800
Hg 0.969 0.695 0.456
Hg 0.936 0.721 0.941
Hg 0.408 0.302 0.535
Au 0.203 0.238 0.979
Au 0.676 0.558 0.306
Au 0.579 0.364 0.143
Au 0.121 0.463 0.221
I 0.466 0.959 0.574
I 0.952 0.021 0.425
I 0.932 0.957 0.083
I 0.145 0.076 0.921
I 0.872 0.297 0.888
I 0.907 0.680 0.070
I 0.437 0.397 0.743
I 0.397 0.610 0.209
I 0.914 0.225 0.591
I 0.460 0.778 0.405
I 0.424 0.142 0.731
I 0.936 0.844 0.253
I 0.418 0.485 0.564
I 0.946 0.517 0.407
I 0.277 0.397 0.040
I 0.963 0.549 0.889
I 0.443 0.829 0.924
I 0.530 0.172 0.066
I 0.926 0.899 0.765
I 0.445 0.086 0.239
I 0.931 0.709 0.588
I 0.424 0.282 0.402
I 0.452 0.670 0.747
I 0.881 0.315 0.240
Sr has 7 I at 3.23–3.87 Å; Cu has 4 I at 2.59–2.64 Å; Hg has 4 I at 2.71–2.95 Å; Au has 2 or 4 I at 2.56–2.64 Å.
Volume 36.89 Å³/atom. Energy +2.4 meV/atom.
By those neighbours, the Sr polyhedra share faces with one another and form chains; the Cu polyhedra share corners with one another and form chains; the Hg polyhedra share corners with one another and form chains; the Au polyhedra share corners with one another and form isolated groups. All the bonds between cations and anions together form a three-dimensional network.

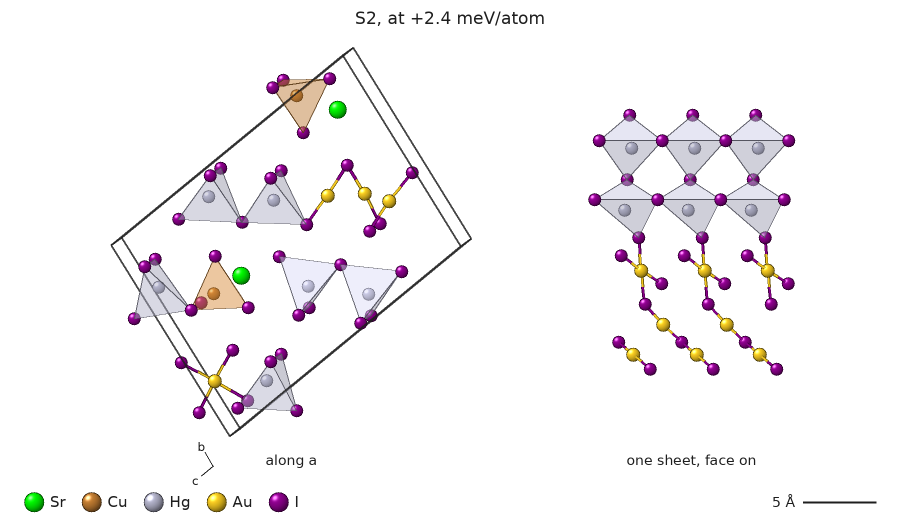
S2, at +2.4 meV/atom, seen along a (left) and as one sheet, face on (right), with its conventional cell outlined. Polyhedra are drawn round Cu and Hg, and the bonds of Sr are left out.

S3, with 38 atoms in the cell that was calculated:
P1; a 4.343, b 15.391, c 21.139, α 96.9, β 90.9, γ 90.5
Sr 0.417 0.823 0.137
Sr 0.924 0.522 0.685
Cu 0.917 0.991 0.206
Cu 0.433 0.540 0.818
Hg 0.953 0.892 0.636
Hg 0.430 0.099 0.370
Hg 0.885 0.087 0.798
Hg 0.959 0.694 0.457
Hg 0.931 0.716 0.942
Hg 0.402 0.300 0.533
Au 0.168 0.232 0.976
Au 0.680 0.558 0.309
Au 0.529 0.357 0.138
Au 0.112 0.462 0.222
I 0.439 0.957 0.572
I 0.930 0.020 0.423
I 0.920 0.952 0.082
I 0.121 0.071 0.918
I 0.838 0.291 0.885
I 0.910 0.675 0.071
I 0.426 0.393 0.744
I 0.396 0.608 0.212
I 0.907 0.222 0.588
I 0.449 0.777 0.405
I 0.403 0.138 0.728
I 0.922 0.842 0.253
I 0.413 0.482 0.565
I 0.951 0.516 0.409
I 0.227 0.391 0.037
I 0.939 0.544 0.889
I 0.432 0.825 0.925
I 0.500 0.165 0.062
I 0.906 0.895 0.764
I 0.423 0.084 0.237
I 0.913 0.707 0.589
I 0.409 0.282 0.401
I 0.431 0.666 0.747
I 0.845 0.315 0.236
Sr has 7 I at 3.24–3.84 Å; Cu has 4 I at 2.59–2.65 Å; Hg has 4 I at 2.71–2.95 Å; Au has 2 or 4 I at 2.56–2.64 Å.
Volume 36.91 Å³/atom. Energy +2.4 meV/atom.
By those neighbours, the Sr polyhedra share faces with one another and form chains; the Cu polyhedra share corners with one another and form chains; the Hg polyhedra share corners with one another and form chains; the Au polyhedra share corners with one another and form isolated groups. All the bonds between cations and anions together form a three-dimensional network.

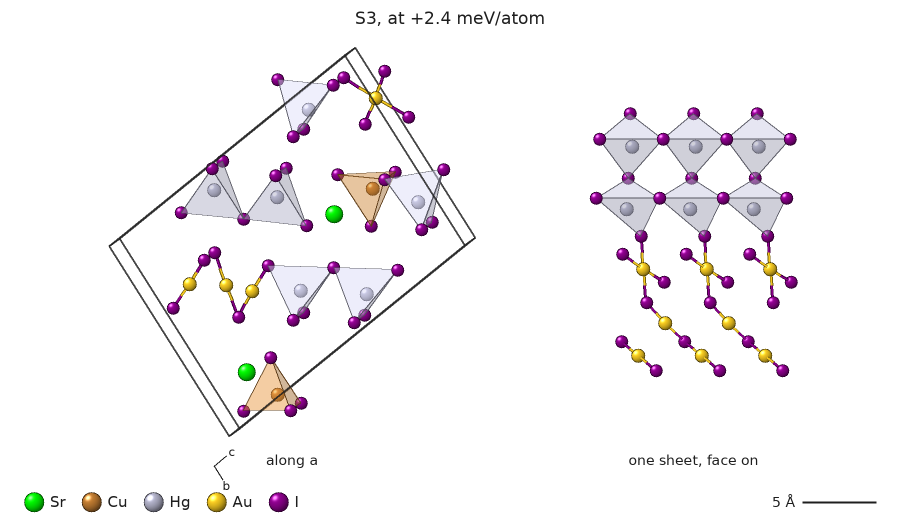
S3, at +2.4 meV/atom, seen along a (left) and as one sheet, face on (right), with its conventional cell outlined. Polyhedra are drawn round Cu and Hg, and the bonds of Sr are left out.

S4, with 38 atoms in the cell that was calculated:
P1; a 4.323, b 16.352, c 20.809, α 103.0, β 93.1, γ 94.2
Sr 0.026 0.432 0.672
Sr 0.436 0.230 0.483
Cu 0.874 0.989 0.833
Cu 0.335 0.851 0.486
Hg 0.541 0.182 0.945
Hg 0.796 0.847 0.163
Hg 0.725 0.653 0.375
Hg 0.732 0.786 0.975
Hg 0.060 0.362 0.109
Hg 0.563 0.501 0.845
Au 0.601 0.920 0.659
Au 0.668 0.207 0.305
Au 0.129 0.084 0.316
Au 0.019 0.488 0.236
I 0.365 0.996 0.571
I 0.908 0.066 0.424
I 0.816 0.943 0.068
I 0.394 0.008 0.907
I 0.062 0.256 0.893
I 0.694 0.689 0.069
I 0.529 0.342 0.758
I 0.724 0.620 0.237
I 0.961 0.229 0.599
I 0.812 0.827 0.412
I 0.801 0.067 0.737
I 0.319 0.857 0.250
I 0.497 0.438 0.557
I 0.223 0.577 0.425
I 0.565 0.433 0.055
I 0.096 0.529 0.931
I 0.199 0.764 0.887
I 0.818 0.192 0.072
I 0.832 0.844 0.747
I 0.371 0.099 0.207
I 0.405 0.772 0.581
I 0.930 0.324 0.401
I 0.584 0.590 0.745
I 0.306 0.357 0.239
Sr has 7 I at 3.22–3.53 Å; Cu has 4 I at 2.61–2.64 Å; Hg has 4 I at 2.76–2.86 Å; Au has 2 or 4 I at 2.56–2.64 Å.
Volume 37.52 Å³/atom. Energy +2.6 meV/atom.
By those neighbours, the Sr polyhedra share edges and faces with one another and form chains; the Cu polyhedra share corners with one another and form chains; the Hg polyhedra share corners and edges with one another and form chains; the Au polyhedra share corners with one another and form isolated groups. All the bonds between cations and anions together form chains and sheets.

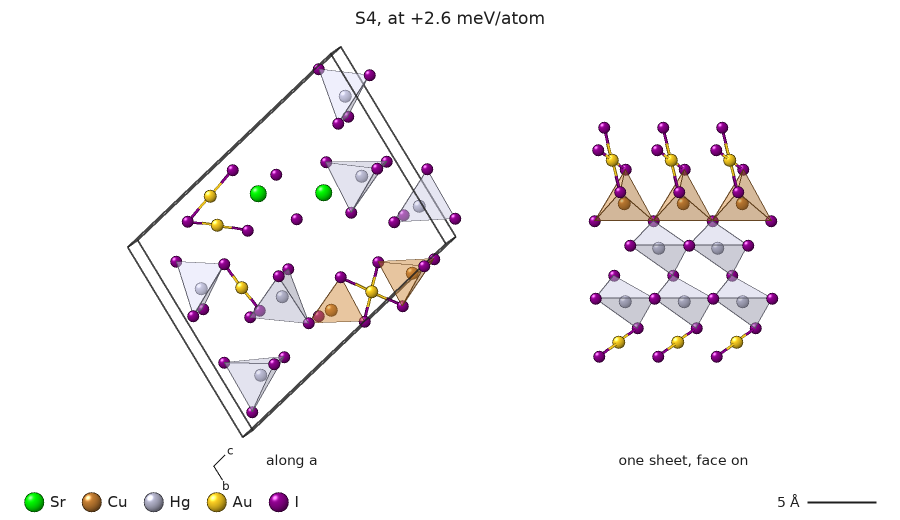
S4, at +2.6 meV/atom, seen along a (left) and as one sheet, face on (right), with its conventional cell outlined. Polyhedra are drawn round Cu and Hg, and the bonds of Sr are left out.

S5, with 38 atoms in the cell that was calculated:
P1; a 4.321, b 16.076, c 21.152, α 104.7, β 94.7, γ 90.2
Sr 0.385 0.561 0.321
Sr 0.986 0.763 0.514
Cu 0.304 0.023 0.182
Cu 0.016 0.161 0.526
Hg 0.735 0.827 0.061
Hg 0.633 0.139 0.829
Hg 0.493 0.364 0.638
Hg 0.797 0.213 0.014
Hg 0.249 0.645 0.891
Hg 0.832 0.493 0.148
Au 0.151 0.091 0.353
Au 0.327 0.780 0.688
Au 0.816 0.905 0.681
Au 0.643 0.497 0.763
I 0.953 0.013 0.438
I 0.538 0.930 0.575
I 0.706 0.048 0.924
I 0.770 0.005 0.109
I 0.240 0.747 0.106
I 0.745 0.305 0.919
I 0.848 0.654 0.239
I 0.309 0.368 0.768
I 0.435 0.767 0.401
I 0.549 0.185 0.598
I 0.264 0.942 0.273
I 0.108 0.122 0.742
I 0.929 0.552 0.433
I 0.966 0.434 0.584
I 0.770 0.566 0.940
I 0.295 0.469 0.062
I 0.324 0.228 0.100
I 0.499 0.813 0.931
I 0.339 0.172 0.269
I 0.111 0.886 0.788
I 0.039 0.241 0.433
I 0.511 0.663 0.592
I 0.859 0.400 0.244
I 0.975 0.631 0.763
Sr has 7 I at 3.23–3.51 Å; Cu has 4 I at 2.60–2.64 Å; Hg has 4 I at 2.76–2.91 Å; Au has 2 or 4 I at 2.56–2.64 Å.
Volume 37.27 Å³/atom. Energy +2.7 meV/atom.
By those neighbours, the Sr polyhedra share edges and faces with one another and form chains; the Cu polyhedra share corners with one another and form chains; the Hg polyhedra share corners and edges with one another and form chains; the Au polyhedra share corners with one another and form isolated groups. All the bonds between cations and anions together form chains and sheets.

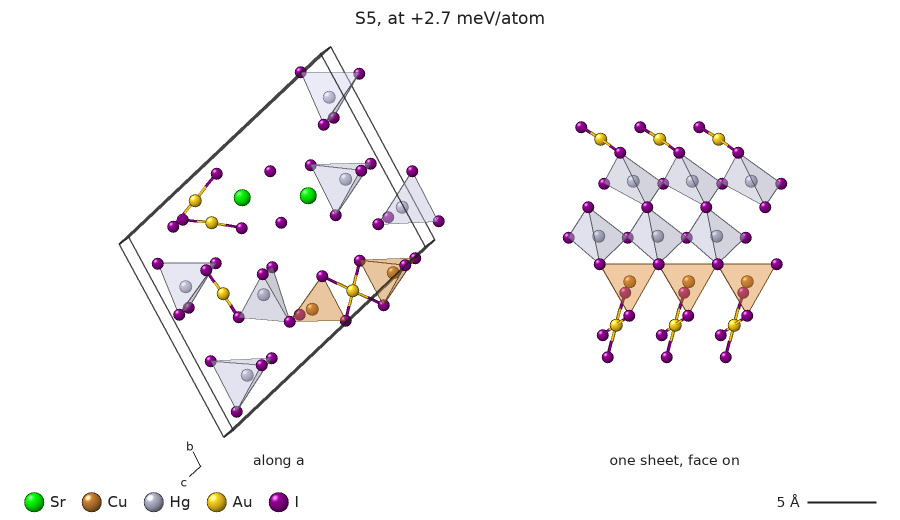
S5, at +2.7 meV/atom, seen along a (left) and as one sheet, face on (right), with its conventional cell outlined. Polyhedra are drawn round Cu and Hg, and the bonds of Sr are left out.

S6, with 38 atoms in the cell that was calculated:
P1; a 4.351, b 14.981, c 21.523, α 82.3, β 87.8, γ 87.6
Sr 0.507 0.799 0.863
Sr 0.108 0.527 0.327
Cu 0.007 0.978 0.799
Cu 0.601 0.520 0.194
Hg 0.837 0.235 0.995
Hg 0.544 0.616 0.645
Hg 0.191 0.940 0.357
Hg 0.529 0.102 0.639
Hg 0.009 0.670 0.050
Hg 0.606 0.320 0.484
Au 0.772 0.371 0.876
Au 0.285 0.449 0.789
Au 0.018 0.077 0.180
Au 0.835 0.759 0.496
I 0.651 0.991 0.426
I 0.055 0.026 0.583
I 0.974 0.930 0.920
I 0.747 0.015 0.089
I 0.975 0.243 0.123
I 0.027 0.642 0.924
I 0.633 0.383 0.282
I 0.579 0.597 0.777
I 0.128 0.239 0.431
I 0.517 0.793 0.593
I 0.287 0.139 0.271
I 0.024 0.829 0.749
I 0.596 0.506 0.447
I 0.067 0.517 0.609
I 0.570 0.417 0.981
I 0.117 0.507 0.125
I 0.493 0.781 0.067
I 0.353 0.155 0.942
I 0.045 0.911 0.237
I 0.499 0.074 0.769
I 0.162 0.737 0.397
I 0.571 0.290 0.614
I 0.604 0.663 0.250
I 0.993 0.306 0.777
Sr has 7 I at 3.26–3.76 Å; Cu has 4 I at 2.60–2.66 Å; Hg has 4 I at 2.74–3.04 Å; Au has 2 or 4 I at 2.56–2.63 Å.
Volume 36.53 Å³/atom. Energy +2.8 meV/atom.
By those neighbours, the Sr polyhedra share faces with one another and form chains; the Cu polyhedra share corners with one another and form chains; the Hg polyhedra share corners with one another and form chains; the Au polyhedra share corners with one another and form isolated groups. All the bonds between cations and anions together form a three-dimensional network.

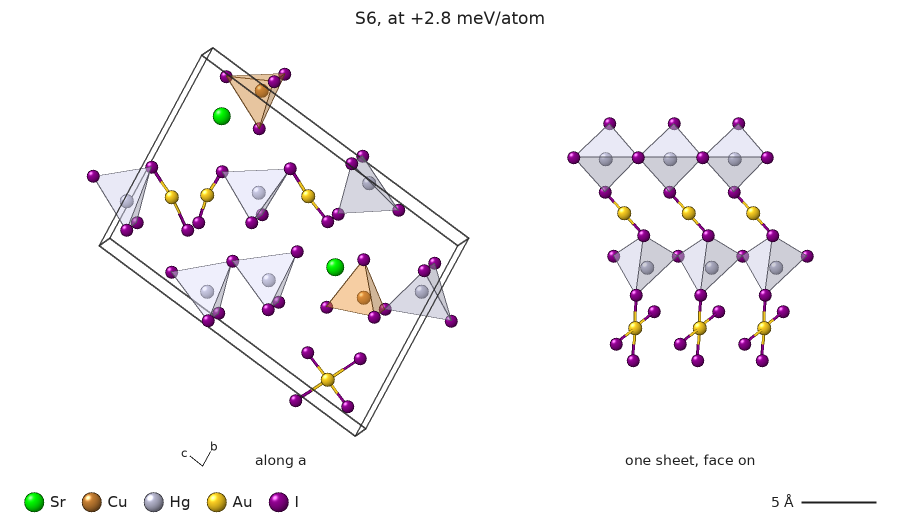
S6, at +2.8 meV/atom, seen along a (left) and as one sheet, face on (right), with its conventional cell outlined. Polyhedra are drawn round Cu and Hg, and the bonds of Sr are left out.

S7, with 38 atoms in the cell that was calculated:
P1; a 4.324, b 15.942, c 21.350, α 103.6, β 95.5, γ 90.9
Sr 0.975 0.439 0.681
Sr 0.346 0.244 0.489
Cu 0.071 0.972 0.816
Cu 0.379 0.846 0.477
Hg 0.561 0.164 0.936
Hg 0.813 0.852 0.166
Hg 0.865 0.644 0.366
Hg 0.608 0.780 0.984
Hg 0.258 0.339 0.108
Hg 0.601 0.502 0.852
Au 0.220 0.910 0.647
Au 0.958 0.228 0.317
Au 0.455 0.101 0.322
Au 0.714 0.503 0.244
I 0.411 0.993 0.564
I 0.765 0.077 0.425
I 0.724 0.945 0.071
I 0.613 0.987 0.888
I 0.036 0.246 0.892
I 0.680 0.687 0.078
I 0.505 0.342 0.762
I 0.040 0.636 0.238
I 0.907 0.234 0.601
I 0.837 0.823 0.406
I 0.105 0.057 0.727
I 0.341 0.873 0.252
I 0.423 0.453 0.571
I 0.396 0.572 0.420
I 0.765 0.423 0.064
I 0.139 0.523 0.937
I 0.078 0.765 0.899
I 0.414 0.168 0.062
I 0.037 0.824 0.729
I 0.118 0.116 0.218
I 0.336 0.762 0.568
I 0.824 0.346 0.414
I 0.530 0.599 0.758
I 0.387 0.367 0.243
Sr has 7 I at 3.22–3.57 Å; Cu has 4 I at 2.59–2.65 Å; Hg has 4 I at 2.74–2.89 Å; Au has 2 or 4 I at 2.56–2.64 Å.
Volume 37.44 Å³/atom. Energy +2.9 meV/atom.
By those neighbours, the Sr polyhedra share edges and faces with one another and form chains; the Cu polyhedra share corners with one another and form chains; the Hg polyhedra share corners and edges with one another and form chains; the Au polyhedra share corners with one another and form isolated groups. All the bonds between cations and anions together form chains and sheets.

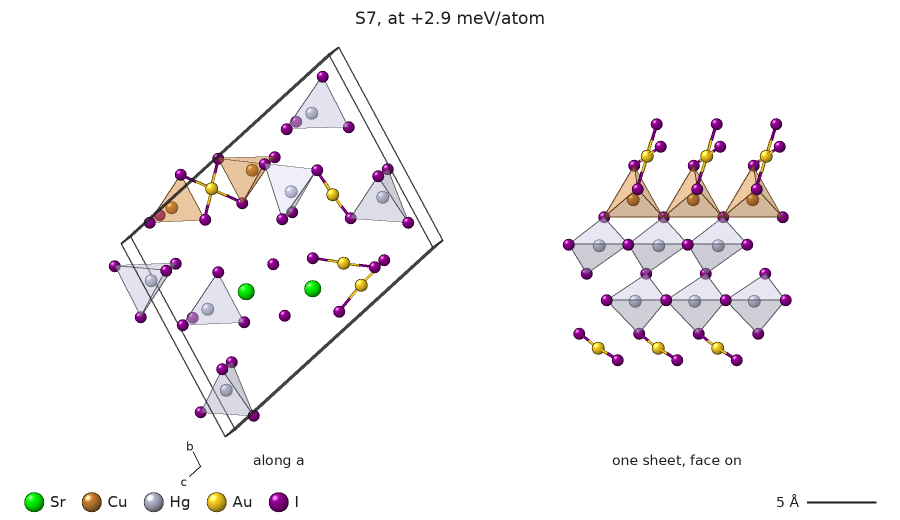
S7, at +2.9 meV/atom, seen along a (left) and as one sheet, face on (right), with its conventional cell outlined. Polyhedra are drawn round Cu and Hg, and the bonds of Sr are left out.

S8, with 38 atoms in the cell that was calculated:
P1; a 4.340, b 15.199, c 21.314, α 83.9, β 89.7, γ 89.9
Sr 0.539 0.186 0.137
Sr 0.033 0.477 0.681
Cu 0.044 0.018 0.206
Cu 0.533 0.461 0.813
Hg 0.039 0.103 0.638
Hg 0.534 0.901 0.367
Hg 0.022 0.915 0.800
Hg 0.990 0.298 0.459
Hg 0.027 0.287 0.942
Hg 0.526 0.702 0.531
Au 0.786 0.762 0.972
Au 0.334 0.432 0.316
Au 0.871 0.645 0.134
Au 0.365 0.561 0.210
I 0.542 0.039 0.573
I 0.031 0.981 0.422
I 0.040 0.052 0.083
I 0.805 0.928 0.923
I 0.116 0.712 0.878
I 0.045 0.334 0.068
I 0.529 0.608 0.739
I 0.631 0.406 0.214
I 0.024 0.780 0.587
I 0.504 0.216 0.406
I 0.511 0.865 0.730
I 0.037 0.170 0.252
I 0.537 0.517 0.562
I 0.006 0.476 0.408
I 0.767 0.597 0.024
I 0.031 0.456 0.883
I 0.531 0.177 0.925
I 0.457 0.814 0.066
I 0.039 0.106 0.765
I 0.545 0.924 0.236
I 0.050 0.290 0.589
I 0.523 0.717 0.400
I 0.533 0.332 0.743
I 0.044 0.696 0.241
Sr has 7 I at 3.26–3.89 Å; Cu has 4 I at 2.59–2.64 Å; Hg has 4 I at 2.72–2.93 Å; Au has 2 or 4 I at 2.57–2.64 Å.
Volume 36.79 Å³/atom. Energy +2.9 meV/atom.
By those neighbours, the Sr polyhedra share faces with one another and form chains; the Cu polyhedra share corners with one another and form chains; the Hg polyhedra share corners with one another and form chains; the Au polyhedra share corners with one another and form isolated groups. All the bonds between cations and anions together form a three-dimensional network.

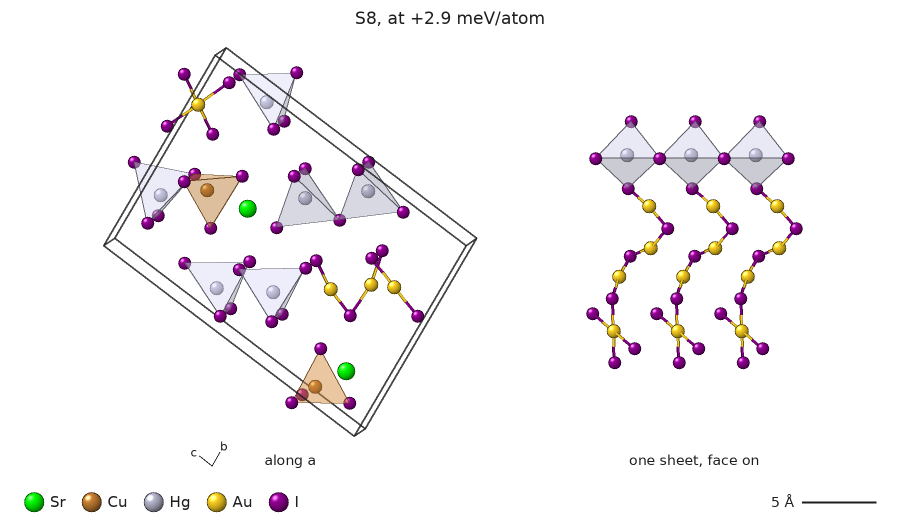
S8, at +2.9 meV/atom, seen along a (left) and as one sheet, face on (right), with its conventional cell outlined. Polyhedra are drawn round Cu and Hg, and the bonds of Sr are left out.

S9, with 38 atoms in the cell that was calculated:
P1; a 4.323, b 15.978, c 21.364, α 76.1, β 84.5, γ 89.8
Sr 0.641 0.444 0.326
Sr 0.030 0.244 0.516
Cu 0.731 0.979 0.184
Cu 0.012 0.849 0.524
Hg 0.309 0.175 0.064
Hg 0.386 0.850 0.836
Hg 0.463 0.650 0.635
Hg 0.263 0.790 0.020
Hg 0.800 0.354 0.898
Hg 0.205 0.508 0.155
Au 0.877 0.914 0.355
Au 0.657 0.218 0.689
Au 0.167 0.093 0.679
Au 0.761 0.482 0.774
I 0.076 0.996 0.437
I 0.471 0.076 0.573
I 0.275 0.950 0.926
I 0.269 0.996 0.113
I 0.801 0.252 0.112
I 0.325 0.689 0.931
I 0.184 0.348 0.245
I 0.425 0.616 0.771
I 0.589 0.239 0.403
I 0.474 0.828 0.596
I 0.770 0.063 0.275
I 0.917 0.855 0.752
I 0.089 0.454 0.437
I 0.989 0.570 0.590
I 0.271 0.429 0.949
I 0.746 0.530 0.070
I 0.724 0.774 0.105
I 0.582 0.182 0.938
I 0.688 0.832 0.272
I 0.833 0.100 0.785
I 0.983 0.765 0.434
I 0.498 0.340 0.596
I 0.171 0.604 0.249
I 0.087 0.349 0.771
Sr has 7 I at 3.22–3.53 Å; Cu has 4 I at 2.61–2.64 Å; Hg has 4 I at 2.75–2.89 Å; Au has 2 or 4 I at 2.56–2.64 Å.
Volume 37.52 Å³/atom. Energy +2.9 meV/atom.
By those neighbours, the Sr polyhedra share edges and faces with one another and form chains; the Cu polyhedra share corners with one another and form chains; the Hg polyhedra share corners and edges with one another and form chains; the Au polyhedra share corners with one another and form isolated groups. All the bonds between cations and anions together form chains and sheets.

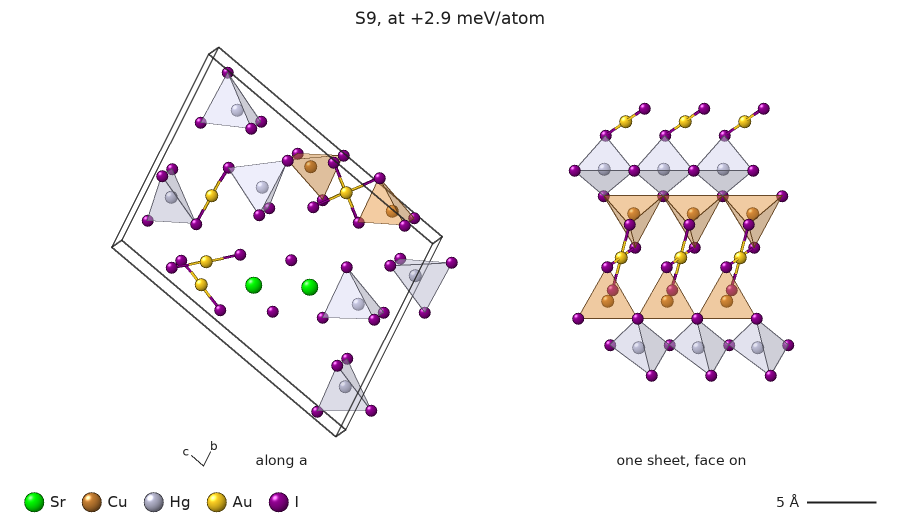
S9, at +2.9 meV/atom, seen along a (left) and as one sheet, face on (right), with its conventional cell outlined. Polyhedra are drawn round Cu and Hg, and the bonds of Sr are left out.

S10, with 38 atoms in the cell that was calculated:
P1; a 4.359, b 14.892, c 21.591, α 82.0, β 87.5, γ 87.5
Sr 0.508 0.801 0.859
Sr 0.103 0.526 0.321
Cu 0.008 0.980 0.795
Cu 0.601 0.524 0.190
Hg 0.854 0.233 0.995
Hg 0.186 0.945 0.359
Hg 0.522 0.110 0.638
Hg 0.036 0.720 0.528
Hg 0.998 0.676 0.047
Hg 0.594 0.322 0.484
Au 0.336 0.574 0.678
Au 0.794 0.372 0.878
Au 0.317 0.447 0.791
Au 0.037 0.076 0.180
I 0.648 0.991 0.429
I 0.048 0.033 0.583
I 0.973 0.932 0.916
I 0.779 0.012 0.090
I 0.991 0.243 0.122
I 0.028 0.644 0.922
I 0.631 0.383 0.276
I 0.615 0.598 0.777
I 0.116 0.242 0.431
I 0.519 0.796 0.585
I 0.292 0.140 0.272
I 0.028 0.831 0.744
I 0.588 0.508 0.439
I 0.023 0.538 0.587
I 0.586 0.417 0.983
I 0.118 0.512 0.122
I 0.482 0.786 0.065
I 0.372 0.154 0.943
I 0.070 0.910 0.239
I 0.500 0.077 0.768
I 0.100 0.739 0.400
I 0.540 0.301 0.613
I 0.598 0.667 0.248
I 0.004 0.307 0.778
Sr has 7 I at 3.26–3.81 Å; Cu has 4 I at 2.60–2.65 Å; Hg has 4 or 5 I at 2.74–3.26 Å; Au has 2 or 4 I at 2.56–2.63 Å.
Volume 36.47 Å³/atom. Energy +2.9 meV/atom.
By those neighbours, the Sr polyhedra share faces with one another and form chains; the Cu polyhedra share corners with one another and form chains; the Hg polyhedra share corners with one another and form chains; the Au polyhedra share corners with one another and form isolated groups. All the bonds between cations and anions together form a three-dimensional network.

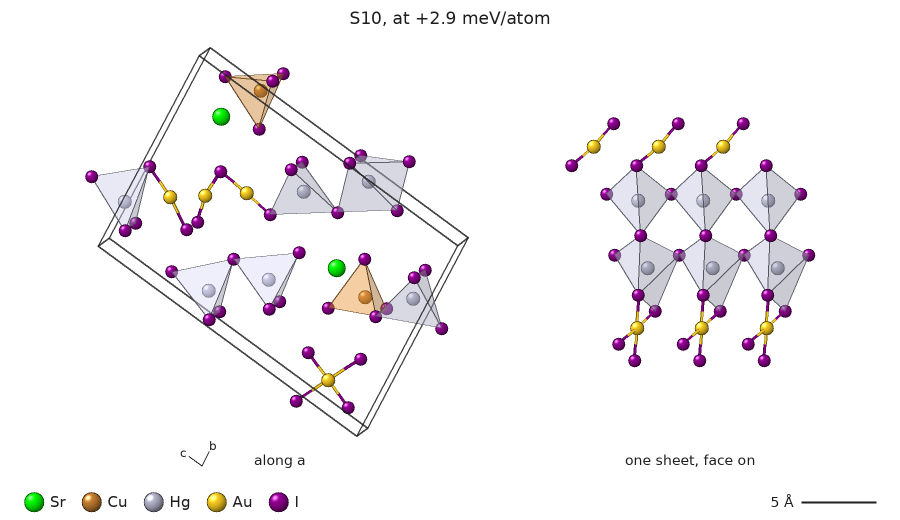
S10, at +2.9 meV/atom, seen along a (left) and as one sheet, face on (right), with its conventional cell outlined. Polyhedra are drawn round Cu and Hg, and the bonds of Sr are left out.

S11, with 38 atoms in the cell that was calculated:
P1; a 4.321, b 16.120, c 21.280, α 103.5, β 95.0, γ 90.5
Sr 0.071 0.571 0.326
Sr 0.635 0.768 0.517
Cu 0.057 0.028 0.183
Cu 0.685 0.159 0.524
Hg 0.438 0.838 0.065
Hg 0.325 0.162 0.838
Hg 0.420 0.226 0.023
Hg 0.969 0.658 0.899
Hg 0.528 0.505 0.156
Hg 0.725 0.468 0.719
Au 0.356 0.092 0.353
Au 0.425 0.791 0.693
Au 0.927 0.914 0.683
Au 0.954 0.314 0.587
I 0.639 0.014 0.437
I 0.131 0.932 0.577
I 0.327 0.066 0.931
I 0.532 0.014 0.111
I 0.945 0.759 0.112
I 0.403 0.323 0.931
I 0.533 0.665 0.244
I 0.256 0.391 0.768
I 0.094 0.774 0.404
I 0.220 0.176 0.599
I 0.177 0.945 0.274
I 0.786 0.153 0.754
I 0.618 0.561 0.438
I 0.656 0.450 0.585
I 0.496 0.579 0.945
I 0.988 0.481 0.071
I 0.955 0.240 0.108
I 0.187 0.828 0.937
I 0.090 0.174 0.270
I 0.696 0.903 0.790
I 0.530 0.240 0.432
I 0.177 0.672 0.598
I 0.542 0.411 0.252
I 0.844 0.643 0.766
Sr has 7 I at 3.22–3.52 Å; Cu has 4 I at 2.61–2.67 Å; Hg has 4 I at 2.76–2.87 Å; Au has 2 or 4 I at 2.57–2.64 Å.
Volume 37.77 Å³/atom. Energy +2.9 meV/atom.
By those neighbours, the Sr polyhedra share edges and faces with one another and form chains; the Cu polyhedra share corners with one another and form chains; the Hg polyhedra share corners and edges with one another and form chains; the Au polyhedra share corners with one another and form isolated groups. All the bonds between cations and anions together form chains and sheets.

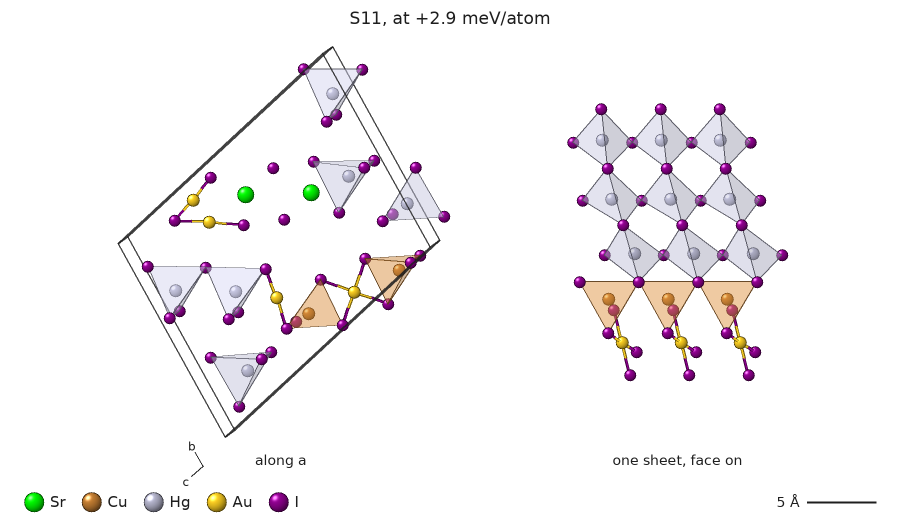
S11, at +2.9 meV/atom, seen along a (left) and as one sheet, face on (right), with its conventional cell outlined. Polyhedra are drawn round Cu and Hg, and the bonds of Sr are left out.

S12, with 38 atoms in the cell that was calculated:
P1; a 4.322, b 15.966, c 21.331, α 102.8, β 95.6, γ 90.7
Sr 0.956 0.442 0.679
Sr 0.325 0.250 0.488
Cu 0.068 0.973 0.817
Cu 0.404 0.857 0.480
Hg 0.547 0.162 0.935
Hg 0.797 0.845 0.164
Hg 0.901 0.660 0.372
Hg 0.603 0.779 0.982
Hg 0.227 0.333 0.103
Hg 0.584 0.501 0.850
Au 0.224 0.915 0.648
Au 0.915 0.228 0.315
Au 0.414 0.103 0.323
Au 0.657 0.495 0.239
I 0.414 0.001 0.567
I 0.736 0.083 0.427
I 0.723 0.941 0.070
I 0.611 0.986 0.889
I 0.019 0.244 0.891
I 0.667 0.683 0.076
I 0.487 0.343 0.760
I 0.974 0.632 0.239
I 0.888 0.239 0.600
I 0.859 0.837 0.408
I 0.103 0.060 0.728
I 0.328 0.867 0.250
I 0.401 0.457 0.569
I 0.426 0.584 0.422
I 0.733 0.417 0.059
I 0.123 0.521 0.935
I 0.070 0.764 0.897
I 0.390 0.163 0.061
I 0.041 0.827 0.730
I 0.060 0.111 0.219
I 0.348 0.770 0.570
I 0.802 0.350 0.411
I 0.513 0.600 0.756
I 0.340 0.359 0.238
Sr has 7 I at 3.21–3.60 Å; Cu has 4 I at 2.59–2.66 Å; Hg has 4 I at 2.74–2.89 Å; Au has 2 or 4 I at 2.55–2.64 Å.
Volume 37.56 Å³/atom. Energy +3.0 meV/atom.
By those neighbours, the Sr polyhedra share edges and faces with one another and form chains; the Cu polyhedra share corners with one another and form chains; the Hg polyhedra share corners and edges with one another and form chains; the Au polyhedra share corners with one another and form isolated groups. All the bonds between cations and anions together form chains and sheets.

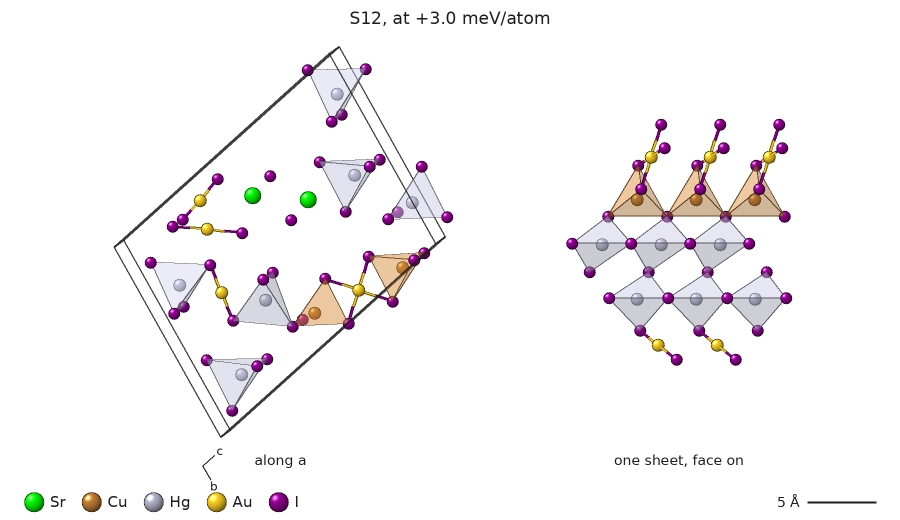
S12, at +3.0 meV/atom, seen along a (left) and as one sheet, face on (right), with its conventional cell outlined. Polyhedra are drawn round Cu and Hg, and the bonds of Sr are left out.

S13, with 38 atoms in the cell that was calculated:
P1; a 4.312, b 16.116, c 21.255, α 75.8, β 85.7, γ 89.9
Sr 0.844 0.556 0.676
Sr 0.439 0.757 0.485
Cu 0.824 0.020 0.819
Cu 0.465 0.150 0.479
Hg 0.089 0.141 0.171
Hg 0.955 0.350 0.370
Hg 0.224 0.211 0.986
Hg 0.491 0.725 0.025
Hg 0.283 0.488 0.848
Hg 0.012 0.547 0.191
Au 0.623 0.086 0.649
Au 0.262 0.905 0.320
Au 0.032 0.870 0.891
Au 0.775 0.780 0.311
I 0.402 0.005 0.567
I 0.988 0.925 0.427
I 0.138 0.048 0.077
I 0.300 0.011 0.895
I 0.730 0.731 0.898
I 0.190 0.305 0.079
I 0.311 0.649 0.759
I 0.906 0.371 0.237
I 0.891 0.761 0.599
I 0.996 0.172 0.407
I 0.730 0.938 0.729
I 0.564 0.130 0.256
I 0.385 0.548 0.564
I 0.432 0.426 0.418
I 0.261 0.555 0.064
I 0.751 0.466 0.934
I 0.752 0.226 0.900
I 0.973 0.802 0.074
I 0.841 0.166 0.730
I 0.560 0.889 0.214
I 0.513 0.234 0.569
I 0.965 0.662 0.405
I 0.314 0.396 0.753
I 0.502 0.625 0.238
Sr has 7 I at 3.23–3.51 Å; Cu has 4 I at 2.60–2.68 Å; Hg has 4 I at 2.76–2.88 Å; Au has 2 or 4 I at 2.57–2.64 Å.
Volume 37.57 Å³/atom. Energy +3.0 meV/atom.
By those neighbours, the Sr polyhedra share edges and faces with one another and form chains; the Cu polyhedra share corners with one another and form chains; the Hg polyhedra share corners and edges with one another and form chains; the Au polyhedra share corners with one another and form isolated groups. All the bonds between cations and anions together form chains and sheets.

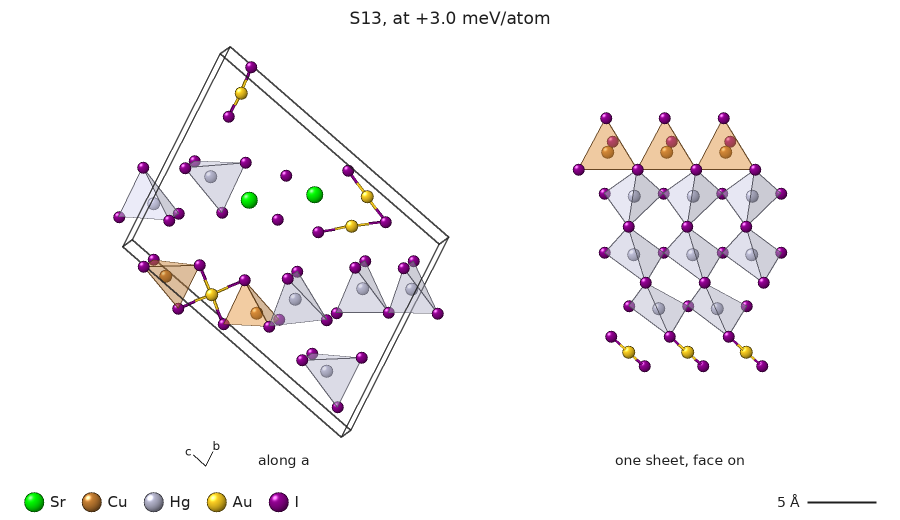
S13, at +3.0 meV/atom, seen along a (left) and as one sheet, face on (right), with its conventional cell outlined. Polyhedra are drawn round Cu and Hg, and the bonds of Sr are left out.

S14, with 38 atoms in the cell that was calculated:
P1; a 4.323, b 15.907, c 21.459, α 76.9, β 84.6, γ 88.2
Sr 0.927 0.556 0.679
Sr 0.467 0.748 0.488
Cu 0.909 0.025 0.817
Cu 0.541 0.141 0.481
Hg 0.286 0.835 0.938
Hg 0.264 0.148 0.162
Hg 0.093 0.339 0.375
Hg 0.309 0.217 0.980
Hg 0.381 0.497 0.849
Hg 0.241 0.539 0.199
Au 0.212 0.083 0.648
Au 0.232 0.764 0.316
Au 0.717 0.892 0.322
Au 0.657 0.701 0.062
I 0.481 0.996 0.567
I 0.932 0.914 0.425
I 0.334 0.054 0.067
I 0.384 0.012 0.888
I 0.803 0.758 0.887
I 0.251 0.312 0.074
I 0.377 0.656 0.759
I 0.234 0.361 0.242
I 0.924 0.760 0.599
I 0.064 0.160 0.410
I 0.027 0.938 0.728
I 0.724 0.127 0.247
I 0.479 0.540 0.570
I 0.568 0.419 0.420
I 0.336 0.567 0.065
I 0.842 0.479 0.933
I 0.849 0.235 0.896
I 0.977 0.835 0.060
I 0.949 0.171 0.729
I 0.467 0.879 0.219
I 0.399 0.229 0.570
I 0.022 0.646 0.412
I 0.415 0.398 0.756
I 0.716 0.621 0.244
Sr has 7 I at 3.21–3.57 Å; Cu has 4 I at 2.60–2.65 Å; Hg has 4 I at 2.77–2.88 Å; Au has 2 or 4 I at 2.57–2.64 Å.
Volume 37.65 Å³/atom. Energy +3.0 meV/atom.
By those neighbours, the Sr polyhedra share edges and faces with one another and form chains; the Cu polyhedra share corners with one another and form chains; the Hg polyhedra share corners and edges with one another and form chains; the Au polyhedra share corners with one another and form isolated groups. All the bonds between cations and anions together form chains and sheets.

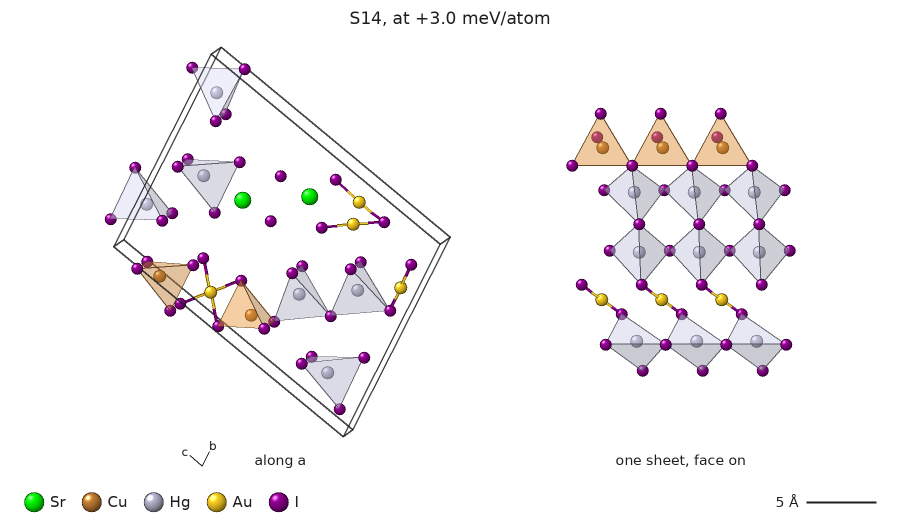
S14, at +3.0 meV/atom, seen along a (left) and as one sheet, face on (right), with its conventional cell outlined. Polyhedra are drawn round Cu and Hg, and the bonds of Sr are left out.

S15, with 38 atoms in the cell that was calculated:
P1; a 4.317, b 16.185, c 21.047, α 103.6, β 93.7, γ 91.1
Sr 0.308 0.572 0.327
Sr 0.870 0.771 0.519
Cu 0.426 0.016 0.173
Cu 0.929 0.159 0.520
Hg 0.521 0.159 0.836
Hg 0.472 0.360 0.631
Hg 0.653 0.221 0.022
Hg 0.936 0.747 0.984
Hg 0.750 0.504 0.155
Hg 0.530 0.561 0.812
Au 0.677 0.088 0.348
Au 0.639 0.789 0.694
Au 0.626 0.866 0.101
Au 0.152 0.915 0.686
I 0.908 0.011 0.436
I 0.370 0.936 0.579
I 0.507 0.064 0.931
I 0.918 0.004 0.096
I 0.262 0.737 0.102
I 0.658 0.318 0.929
I 0.786 0.665 0.243
I 0.463 0.383 0.766
I 0.339 0.775 0.404
I 0.451 0.183 0.592
I 0.488 0.940 0.270
I 0.997 0.145 0.750
I 0.845 0.563 0.440
I 0.956 0.433 0.580
I 0.743 0.571 0.941
I 0.220 0.477 0.069
I 0.177 0.241 0.109
I 0.432 0.813 0.924
I 0.458 0.165 0.258
I 0.904 0.902 0.792
I 0.856 0.237 0.425
I 0.397 0.673 0.598
I 0.770 0.413 0.253
I 0.033 0.634 0.761
Sr has 7 I at 3.22–3.52 Å; Cu has 4 I at 2.61–2.74 Å; Hg has 4 I at 2.76–2.86 Å; Au has 2 or 4 I at 2.57–2.64 Å.
Volume 37.51 Å³/atom. Energy +3.0 meV/atom.
By those neighbours, the Sr polyhedra share edges and faces with one another and form chains; the Cu polyhedra share corners with one another and form chains; the Hg polyhedra share corners and edges with one another and form chains; the Au polyhedra share corners with one another and form isolated groups. All the bonds between cations and anions together form chains and sheets.

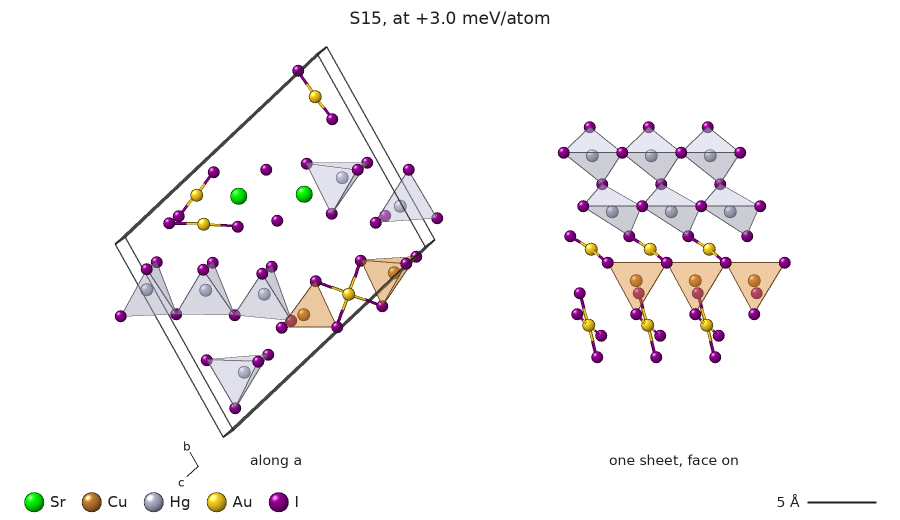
S15, at +3.0 meV/atom, seen along a (left) and as one sheet, face on (right), with its conventional cell outlined. Polyhedra are drawn round Cu and Hg, and the bonds of Sr are left out.

S16, with 38 atoms in the cell that was calculated:
P1; a 4.312, b 16.062, c 21.481, α 104.9, β 95.4, γ 91.9
Sr 0.192 0.445 0.675
Sr 0.585 0.243 0.483
Cu 0.277 0.974 0.821
Cu 0.593 0.850 0.482
Hg 0.952 0.855 0.171
Hg 0.028 0.647 0.369
Hg 0.894 0.784 0.987
Hg 0.111 0.259 0.012
Hg 0.808 0.510 0.847
Hg 0.865 0.444 0.186
Au 0.452 0.912 0.651
Au 0.775 0.220 0.311
Au 0.063 0.126 0.889
Au 0.251 0.092 0.319
I 0.667 0.995 0.572
I 0.058 0.074 0.424
I 0.926 0.949 0.079
I 0.813 0.981 0.896
I 0.307 0.274 0.890
I 0.922 0.689 0.077
I 0.718 0.350 0.754
I 0.888 0.624 0.236
I 0.134 0.238 0.596
I 0.052 0.827 0.410
I 0.368 0.059 0.735
I 0.496 0.864 0.256
I 0.638 0.454 0.564
I 0.532 0.571 0.416
I 0.964 0.432 0.058
I 0.347 0.532 0.932
I 0.348 0.771 0.902
I 0.625 0.183 0.062
I 0.237 0.828 0.730
I 0.472 0.107 0.214
I 0.537 0.763 0.569
I 0.054 0.340 0.405
I 0.756 0.606 0.754
I 0.390 0.369 0.235
Sr has 7 I at 3.22–3.48 Å; Cu has 4 I at 2.60–2.66 Å; Hg has 4 I at 2.76–2.90 Å; Au has 2 or 4 I at 2.56–2.64 Å.
Volume 37.60 Å³/atom. Energy +3.0 meV/atom.
By those neighbours, the Sr polyhedra share edges and faces with one another and form chains; the Cu polyhedra share corners with one another and form chains; the Hg polyhedra share corners and edges with one another and form chains; the Au polyhedra share corners with one another and form isolated groups. All the bonds between cations and anions together form chains and sheets.

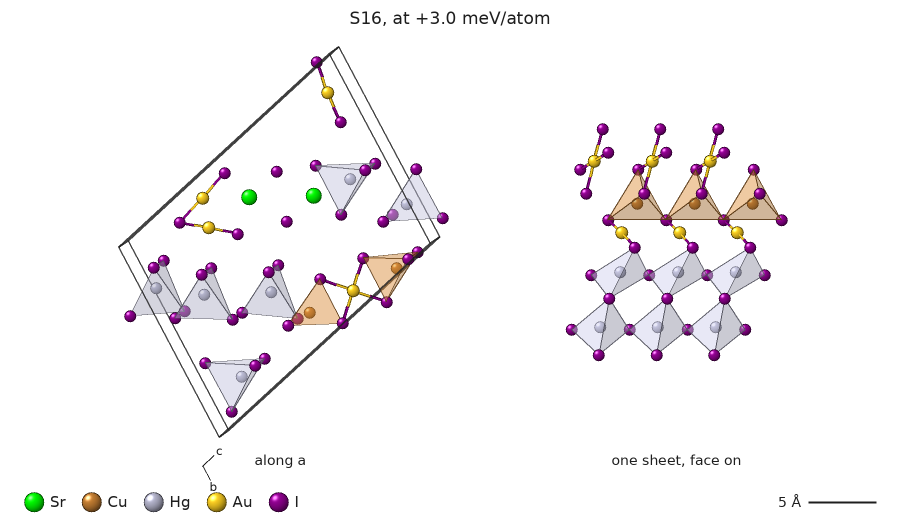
S16, at +3.0 meV/atom, seen along a (left) and as one sheet, face on (right), with its conventional cell outlined. Polyhedra are drawn round Cu and Hg, and the bonds of Sr are left out.

S17, with 38 atoms in the cell that was calculated:
P1; a 4.319, b 16.255, c 20.928, α 103.4, β 93.4, γ 92.0
Sr 0.307 0.578 0.333
Sr 0.880 0.778 0.524
Cu 0.462 0.016 0.173
Cu 0.959 0.163 0.523
Hg 0.528 0.162 0.841
Hg 0.512 0.364 0.634
Hg 0.622 0.226 0.028
Hg 0.950 0.749 0.987
Hg 0.746 0.507 0.160
Hg 0.522 0.564 0.816
Au 0.712 0.090 0.349
Au 0.649 0.797 0.700
Au 0.655 0.865 0.103
Au 0.171 0.921 0.691
I 0.938 0.015 0.439
I 0.391 0.942 0.584
I 0.505 0.068 0.936
I 0.955 0.003 0.096
I 0.279 0.739 0.106
I 0.647 0.321 0.934
I 0.793 0.668 0.247
I 0.488 0.387 0.769
I 0.351 0.781 0.408
I 0.481 0.187 0.595
I 0.523 0.942 0.272
I 0.004 0.150 0.754
I 0.841 0.571 0.446
I 0.001 0.436 0.582
I 0.742 0.575 0.945
I 0.218 0.480 0.074
I 0.150 0.245 0.116
I 0.449 0.815 0.927
I 0.496 0.165 0.258
I 0.923 0.908 0.798
I 0.892 0.239 0.425
I 0.401 0.681 0.604
I 0.759 0.419 0.260
I 0.035 0.638 0.765
Sr has 7 I at 3.22–3.51 Å; Cu has 4 I at 2.61–2.74 Å; Hg has 4 I at 2.74–2.86 Å; Au has 2 or 4 I at 2.57–2.64 Å.
Volume 37.49 Å³/atom. Energy +3.0 meV/atom.

S18, with 38 atoms in the cell that was calculated:
P1; a 4.339, b 15.258, c 21.233, α 96.3, β 90.4, γ 90.1
Sr 0.510 0.812 0.133
Sr 0.012 0.519 0.679
Cu 0.008 0.980 0.205
Cu 0.511 0.533 0.813
Hg 0.513 0.603 0.352
Hg 0.967 0.887 0.644
Hg 0.514 0.091 0.370
Hg 0.061 0.081 0.804
Hg 0.013 0.705 0.943
Hg 0.523 0.294 0.534
Au 0.299 0.237 0.976
Au 0.213 0.356 0.139
Au 0.727 0.441 0.218
Au 0.258 0.738 0.494
I 0.472 0.955 0.580
I 0.015 0.012 0.424
I 0.011 0.947 0.082
I 0.283 0.070 0.927
I 0.965 0.283 0.881
I 0.004 0.660 0.070
I 0.514 0.388 0.737
I 0.453 0.590 0.219
I 0.025 0.215 0.589
I 0.562 0.779 0.399
I 0.569 0.131 0.733
I 0.014 0.826 0.248
I 0.505 0.478 0.559
I 0.013 0.511 0.396
I 0.319 0.402 0.027
I 0.014 0.537 0.883
I 0.512 0.816 0.929
I 0.627 0.186 0.070
I 0.015 0.890 0.773
I 0.509 0.072 0.238
I 0.938 0.705 0.590
I 0.527 0.275 0.402
I 0.512 0.663 0.743
I 0.024 0.301 0.243
Sr has 6 or 7 I at 3.26–3.59 Å; Cu has 4 I at 2.59–2.64 Å; Hg has 4 I at 2.72–2.92 Å; Au has 2 or 4 I at 2.56–2.64 Å.
Volume 36.77 Å³/atom. Energy +3.0 meV/atom.
By those neighbours, the Sr polyhedra share faces with one another and form chains; the Cu polyhedra share corners with one another and form chains; the Hg polyhedra share corners with one another and form chains; the Au polyhedra share corners with one another and form isolated groups. All the bonds between cations and anions together form sheets.

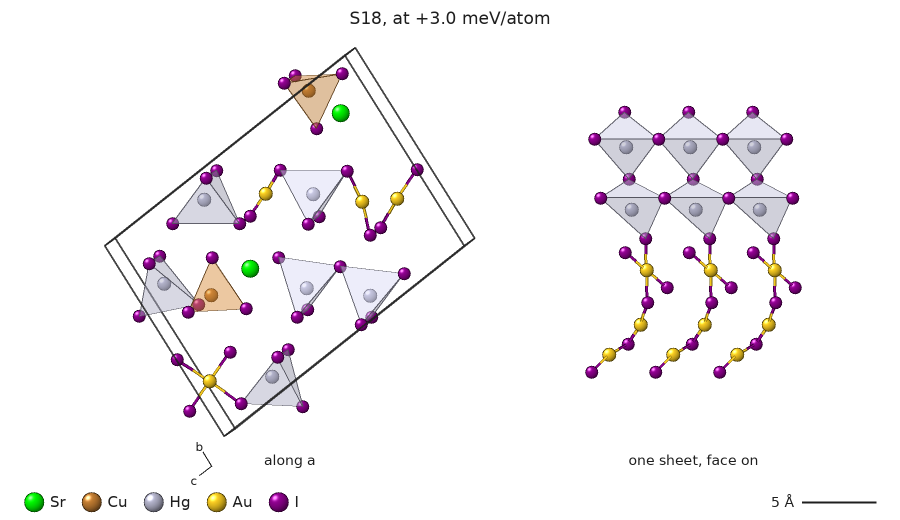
S18, at +3.0 meV/atom, seen along a (left) and as one sheet, face on (right), with its conventional cell outlined. Polyhedra are drawn round Cu and Hg, and the bonds of Sr are left out.

S19, with 38 atoms in the cell that was calculated:
P1; a 4.339, b 15.252, c 21.247, α 96.2, β 90.3, γ 90.0
Sr 0.472 0.810 0.133
Sr 0.984 0.518 0.680
Cu 0.970 0.978 0.206
Cu 0.483 0.533 0.813
Hg 0.438 0.602 0.352
Hg 0.995 0.886 0.644
Hg 0.471 0.090 0.371
Hg 0.012 0.080 0.804
Hg 0.981 0.704 0.944
Hg 0.502 0.293 0.535
Au 0.254 0.235 0.976
Au 0.172 0.353 0.139
Au 0.686 0.438 0.219
Au 0.733 0.736 0.495
I 0.494 0.954 0.580
I 0.973 0.010 0.425
I 0.973 0.946 0.083
I 0.237 0.069 0.927
I 0.922 0.283 0.882
I 0.967 0.659 0.070
I 0.487 0.387 0.738
I 0.410 0.587 0.218
I 0.001 0.214 0.590
I 0.425 0.778 0.400
I 0.522 0.131 0.734
I 0.973 0.823 0.249
I 0.484 0.477 0.560
I 0.939 0.510 0.395
I 0.275 0.400 0.028
I 0.985 0.536 0.884
I 0.480 0.816 0.929
I 0.583 0.184 0.070
I 0.982 0.889 0.773
I 0.470 0.070 0.239
I 0.053 0.704 0.591
I 0.481 0.273 0.403
I 0.488 0.662 0.744
I 0.983 0.298 0.244
Sr has 6 or 7 I at 3.25–3.58 Å; Cu has 4 I at 2.58–2.64 Å; Hg has 4 I at 2.72–2.92 Å; Au has 2 or 4 I at 2.55–2.63 Å.
Volume 36.78 Å³/atom. Energy +3.0 meV/atom.

S20, with 38 atoms in the cell that was calculated:
P1; a 4.322, b 15.919, c 21.416, α 104.3, β 95.0, γ 92.1
Sr 0.027 0.442 0.674
Sr 0.426 0.242 0.483
Cu 0.145 0.974 0.817
Cu 0.448 0.847 0.479
Hg 0.611 0.170 0.932
Hg 0.791 0.849 0.166
Hg 0.913 0.648 0.365
Hg 0.697 0.785 0.982
Hg 0.279 0.347 0.100
Hg 0.639 0.505 0.845
Au 0.295 0.910 0.647
Au 0.635 0.218 0.310
Au 0.114 0.091 0.318
Au 0.460 0.480 0.225
I 0.508 0.994 0.566
I 0.903 0.074 0.423
I 0.794 0.948 0.076
I 0.685 0.991 0.889
I 0.087 0.247 0.884
I 0.726 0.685 0.071
I 0.548 0.344 0.754
I 0.818 0.614 0.229
I 0.970 0.235 0.595
I 0.908 0.827 0.406
I 0.194 0.059 0.728
I 0.331 0.854 0.250
I 0.477 0.453 0.564
I 0.413 0.567 0.410
I 0.767 0.422 0.049
I 0.175 0.527 0.929
I 0.161 0.771 0.897
I 0.422 0.173 0.055
I 0.091 0.826 0.728
I 0.362 0.100 0.214
I 0.393 0.761 0.566
I 0.897 0.340 0.404
I 0.589 0.602 0.752
I 0.118 0.345 0.226
Sr has 7 I at 3.23–3.50 Å; Cu has 4 I at 2.60–2.65 Å; Hg has 4 I at 2.76–2.87 Å; Au has 2 or 4 I at 2.56–2.64 Å.
Volume 37.37 Å³/atom. Energy +3.1 meV/atom.

S46, with 38 atoms in the cell that was calculated:
P1; a 4.329, b 15.947, c 21.479, α 103.1, β 95.1, γ 90.2
Sr 0.290 0.552 0.319
Sr 0.850 0.747 0.509
Cu 0.273 0.024 0.185
Cu 0.913 0.142 0.518
Hg 0.725 0.830 0.062
Hg 0.396 0.213 0.839
Hg 0.517 0.338 0.624
Hg 0.798 0.150 0.012
Hg 0.033 0.660 0.894
Hg 0.709 0.493 0.149
Au 0.588 0.083 0.352
Au 0.099 0.901 0.672
Au 0.601 0.775 0.682
Au 0.393 0.513 0.760
I 0.858 0.998 0.432
I 0.328 0.915 0.568
I 0.419 0.054 0.921
I 0.749 0.008 0.115
I 0.264 0.751 0.109
I 0.761 0.309 0.932
I 0.762 0.652 0.240
I 0.683 0.374 0.758
I 0.310 0.756 0.398
I 0.437 0.161 0.589
I 0.395 0.936 0.273
I 0.982 0.138 0.748
I 0.837 0.538 0.429
I 0.999 0.417 0.578
I 0.551 0.577 0.939
I 0.172 0.478 0.066
I 0.231 0.231 0.098
I 0.880 0.832 0.940
I 0.326 0.170 0.271
I 0.836 0.897 0.775
I 0.784 0.229 0.430
I 0.395 0.650 0.589
I 0.752 0.394 0.241
I 0.101 0.653 0.765
Sr has 7 I at 3.22–3.60 Å; Cu has 4 I at 2.59–2.65 Å; Hg has 2 or 4 I at 2.61–2.87 Å; Au has 2 or 4 I at 2.55–2.64 Å.
Volume 37.85 Å³/atom. Energy +4.2 meV/atom.
By those neighbours, the Sr polyhedra share edges and faces with one another and form chains; the Cu polyhedra share corners with one another and form chains; the Hg polyhedra share corners with one another and form isolated groups and chains; the Au polyhedra share corners with one another and form isolated groups. All the bonds between cations and anions together form isolated groups, chains and sheets.

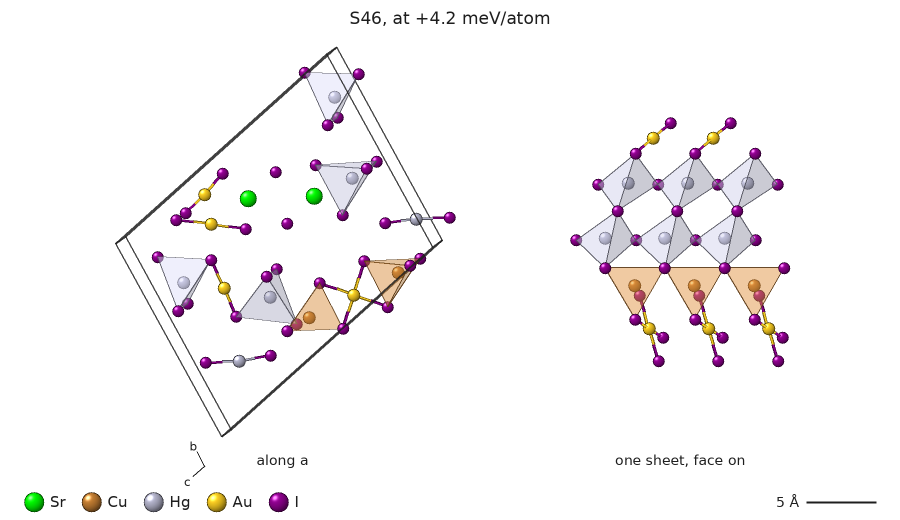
S46, at +4.2 meV/atom, seen along a (left) and as one sheet, face on (right), with its conventional cell outlined. Polyhedra are drawn round Cu and Hg where four to nine neighbours enclose it, and the bonds of Sr are left out.

S591, with 19 atoms in the cell that was calculated:
P1; a 4.312, b 8.129, c 20.465, α 80.4, β 85.0, γ 80.4
Sr 0.957 0.543 0.011
Cu 0.470 0.645 0.858
Hg 0.394 0.812 0.361
Hg 0.595 0.211 0.188
Hg 0.095 0.468 0.527
Au 0.902 0.093 0.680
Au 0.602 0.936 0.790
I 0.017 0.872 0.466
I 0.483 0.020 0.608
I 0.399 0.851 0.944
I 0.022 0.123 0.093
I 0.403 0.579 0.127
I 0.544 0.346 0.927
I 0.851 0.743 0.272
I 0.153 0.195 0.779
I 0.534 0.386 0.436
I 0.671 0.502 0.627
I 0.165 0.211 0.289
I 0.017 0.667 0.778
Sr has 7 I at 3.24–3.52 Å; Cu has 4 I at 2.58–2.77 Å; Hg has 2 or 3 I at 2.62–3.05 Å; Au has 2 or 3 I at 2.61–2.82 Å.
Volume 36.63 Å³/atom. Energy +16.0 meV/atom.
By those neighbours, the Sr polyhedra share faces with one another and form chains; the Cu polyhedra share corners with one another and form chains; no two Hg share an anion; the Au polyhedra share corners with one another and form chains. All the bonds between cations and anions together form isolated groups and chains.

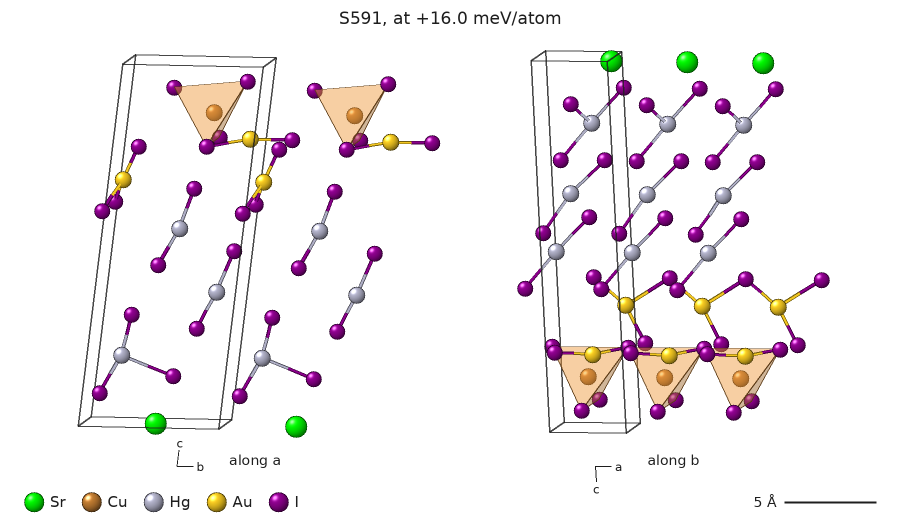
S591, at +16.0 meV/atom, seen along a (left) and along b (right), with its conventional cell outlined. Polyhedra are drawn round Cu, and the bonds of Sr are left out.

S708, with 38 atoms in the cell that was calculated:
P1; a 8.589, b 13.376, c 14.337, α 65.3, β 74.1, γ 89.8
Sr 0.987 0.075 0.210
Sr 0.140 0.605 0.303
Cu 0.702 0.799 0.303
Cu 0.893 0.810 0.418
Hg 0.406 0.514 0.961
Hg 0.169 0.175 0.627
Hg 0.813 0.855 0.790
Hg 0.904 0.513 0.950
Hg 0.691 0.210 0.592
Hg 0.329 0.877 0.776
Au 0.640 0.603 0.300
Au 0.633 0.633 0.512
Au 0.528 0.180 0.113
Au 0.334 0.486 0.481
I 0.896 0.102 0.509
I 0.780 0.095 0.038
I 0.649 0.927 0.395
I 0.949 0.286 0.695
I 0.705 0.262 0.196
I 0.818 0.442 0.347
I 0.999 0.831 0.181
I 0.322 0.625 0.563
I 0.139 0.403 0.896
I 0.099 0.967 0.868
I 0.037 0.751 0.717
I 0.709 0.624 0.035
I 0.381 0.070 0.544
I 0.350 0.102 0.029
I 0.154 0.929 0.386
I 0.458 0.300 0.679
I 0.272 0.267 0.184
I 0.321 0.384 0.365
I 0.488 0.772 0.213
I 0.919 0.601 0.532
I 0.643 0.431 0.865
I 0.606 0.973 0.853
I 0.529 0.746 0.725
I 0.204 0.625 0.047
Sr has 6 or 7 I at 3.18–3.46 Å; Cu has 3 I at 2.54–2.64 Å; Hg has 2 or 3 I at 2.61–3.14 Å (uncounted ones from 3.20); Au has 2 or 4 I at 2.56–2.65 Å.
Volume 37.56 Å³/atom. Energy +17.3 meV/atom.
By those neighbours, the Sr polyhedra share corners with one another and form isolated groups; the Cu polyhedra share corners with one another and form isolated groups; the Hg polyhedra share corners with one another and form isolated groups; the Au polyhedra share corners with one another and form isolated groups. All the bonds between cations and anions together form isolated groups and chains.

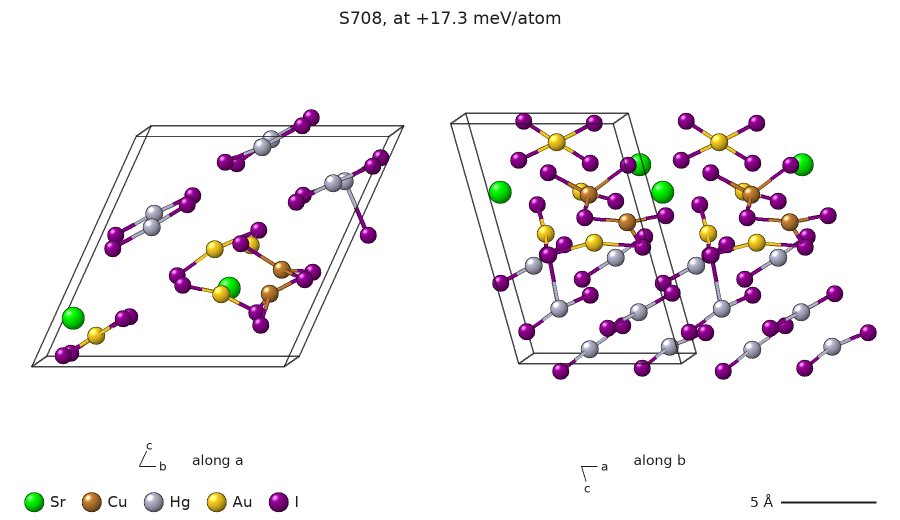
S708, at +17.3 meV/atom, seen along a (left) and along b (right), with its conventional cell outlined. The bonds of Sr are left out.

The lowest state's formation energy from the elements is -0.494 eV per atom. It lies at +27.4 meV/atom against the lowest mixture of the competing phases that were tried. At 0 K in this potential, SrCuHg3Au2I12 is unstable against decomposition into HgI2, SrI2, Au and CuAuI4. In this potential, at 100 and 200 K SrCuHg3Au2I12 is unstable, and would split into Au, AuI3, Cu2HgI4, HgI2 and SrI2; at 300 K it is unstable, and would split into Au, Cu2HgI4, HgI2, I2 and SrI2; at 450 K it is unstable, and would split into Au, CuI, HgI2, SrI2 and I2 gas; at 600, 750 and 900 K it is unstable, and would split into Au, CuI, SrI2, HgI2 gas and I2 gas.
